# Local structure and the atoms' vibrations: KLuBr4, polymorph S2

The nominal charges in KLuBr4 are K +1, Lu +3 and Br -1.

The phonons here are calculated in the learned interatomic potential that was used for the structure search.

Total scattering and X-ray absorption fine structure see distances between atoms, blurred by vibration. Neighbours tend to move together, so the blur is less than their separate motions would give. For two atoms joined by the unit vector d, the mean square relative displacement is σ² = d·U₁·d + d·U₂·d − 2⟨(d·u₁)(d·u₂)⟩, where U is an atom's own mean square displacement and the last term is summed over all the phonons with their phases.

## Polymorph S2

The phonons are the learned potential's, from a supercell of 192 atoms and a mesh of 12×12×4 wave vectors. Distances are those of its static structure, with no thermal expansion.

### Near contacts

Each row is a set of contacts that symmetry makes equal, in the first shell of its two elements. Two elements are listed if their shortest distance is within 1.25 times the larger of their nearest-neighbour distances. A shell ends at the widest gap in their distances that begins within 1.35 times the shortest. σ² is in Å². The last column is the share of the two atoms' separate motion at 300 K that their moving together removes.

| Pair | Length (Å) | In the primitive cell | σ² at 20 K | σ² at 100 K | σ² at 200 K | σ² at 300 K | σ² at 450 K | σ² at 600 K | Correlation |
| --- | --- | --- | --- | --- | --- | --- | --- | --- | --- |
| K–Br | 3.252 | 4 | 0.0060 | 0.0099 | 0.0177 | 0.0259 | 0.0385 | 0.0511 | 70% |
| K–Br | 3.294 | 4 | 0.0062 | 0.0106 | 0.0190 | 0.0279 | 0.0414 | 0.0550 | 58% |
| K–Br | 3.299 | 4 | 0.0057 | 0.0095 | 0.0169 | 0.0246 | 0.0366 | 0.0485 | 58% |
| K–Br | 3.345 | 4 | 0.0071 | 0.0132 | 0.0242 | 0.0356 | 0.0530 | 0.0705 | 64% |
| K–Br | 3.445 | 4 | 0.0079 | 0.0175 | 0.0328 | 0.0486 | 0.0725 | 0.0965 | 41% |
| K–Br | 3.503 | 4 | 0.0099 | 0.0251 | 0.0479 | 0.0712 | 0.1064 | 0.1416 | 27% |
| K–Br | 3.630 | 4 | 0.0123 | 0.0347 | 0.0671 | 0.1000 | 0.1495 | 0.1992 | 14% |
| K–Br | 3.923 | 4 | 0.0112 | 0.0311 | 0.0599 | 0.0893 | 0.1335 | 0.1778 | 6% |
| Lu–Br | 2.642 | 4 | 0.0016 | 0.0019 | 0.0029 | 0.0040 | 0.0058 | 0.0077 | 93% |
| Lu–Br | 2.667 | 4 | 0.0017 | 0.0021 | 0.0032 | 0.0045 | 0.0066 | 0.0087 | 90% |
| Lu–Br | 2.724 | 4 | 0.0019 | 0.0024 | 0.0038 | 0.0054 | 0.0078 | 0.0103 | 91% |
| Lu–Br | 2.762 | 4 | 0.0020 | 0.0027 | 0.0043 | 0.0062 | 0.0091 | 0.0120 | 90% |
| Lu–Br | 2.799 | 4 | 0.0021 | 0.0029 | 0.0048 | 0.0069 | 0.0102 | 0.0134 | 87% |
| Lu–Br | 2.823 | 4 | 0.0022 | 0.0031 | 0.0053 | 0.0076 | 0.0112 | 0.0149 | 83% |

Where a shell is narrow, a measurement sees its thermal σ² and the static variance of its lengths added together. By kind, and split at any gap of over 0.2 Å, these are:

| Pair | Contacts in the primitive cell | Mean length (Å) | Static variance (Å²) | Thermal σ² at 20 K (Å²) | At 300 K | Range of lengths (Å) | Range of σ² at 300 K |
| --- | --- | --- | --- | --- | --- | --- | --- |
| K–Br from 3.25 Å | 28 | 3.395 | 0.0160 | 0.0079 | 0.0477 | 3.252 to 3.630 | 0.0246 to 0.1000 |
| K–Br from 3.92 Å | 4 | 3.923 | 0.0000 | 0.0112 | 0.0893 | 3.923 to 3.923 | 0.0893 to 0.0893 |
| Lu–Br | 24 | 2.736 | 0.0043 | 0.0019 | 0.0058 | 2.642 to 2.823 | 0.0040 to 0.0076 |

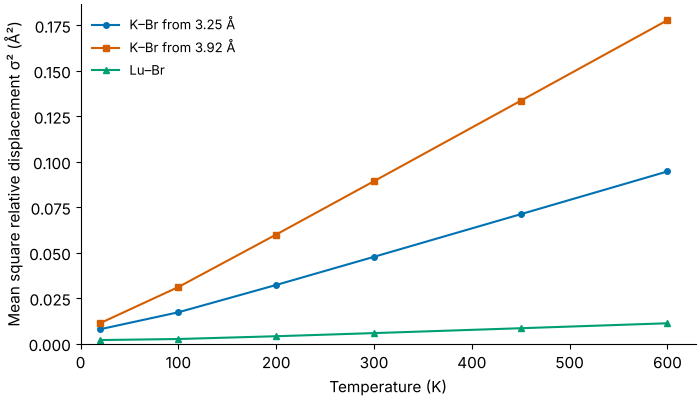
The mean σ² of each kind of near contact in S2. A stiff bond has a small value that rises slowly.

### Pair distribution

Every pair within 13.5 Å adds a Gaussian of variance σ² at its distance. With ρᵢⱼ(r) the pairs of two elements per Å and per atom, each counted from both of its atoms, ρ the atoms per Å³ and w an element's weight, G(r) = Σ wᵢ·wⱼ·ρᵢⱼ(r)/(⟨w⟩²·r) − 4πr·ρ. Here ρ = 1/33.661. For X-rays w is taken as the atomic number, and for neutrons it is the natural element's scattering length in pymatgen's table. At 300 K, in 1/Å²:

| r (Å) | X-rays | neutrons |
| --- | --- | --- |
| 1.20 | −0.45 | −0.45 |
| 1.30 | −0.49 | −0.49 |
| 1.40 | −0.52 | −0.52 |
| 1.50 | −0.56 | −0.56 |
| 1.60 | −0.60 | −0.60 |
| 1.70 | −0.63 | −0.63 |
| 1.80 | −0.67 | −0.67 |
| 1.90 | −0.71 | −0.71 |
| 2.00 | −0.75 | −0.75 |
| 2.10 | −0.78 | −0.78 |
| 2.20 | −0.82 | −0.82 |
| 2.30 | −0.86 | −0.86 |
| 2.40 | −0.89 | −0.89 |
| 2.50 | −0.74 | −0.79 |
| 2.60 | 1.42 | 0.75 |
| 2.70 | 3.66 | 2.36 |
| 2.80 | 2.59 | 1.58 |
| 2.90 | 0.28 | −0.07 |
| 3.00 | −0.82 | −0.81 |
| 3.10 | −0.85 | −0.74 |
| 3.20 | −0.70 | −0.52 |
| 3.30 | −0.62 | −0.39 |
| 3.40 | −0.61 | −0.37 |
| 3.50 | −0.49 | −0.18 |
| 3.60 | −0.02 | 0.48 |
| 3.70 | 0.59 | 1.33 |
| 3.80 | 0.89 | 1.75 |
| 3.90 | 0.85 | 1.63 |
| 4.00 | 0.86 | 1.28 |
| 4.10 | 0.92 | 0.87 |
| 4.20 | 0.44 | 0.26 |
| 4.30 | −0.34 | −0.35 |
| 4.40 | −0.70 | −0.65 |
| 4.50 | −0.73 | −0.71 |
| 4.60 | −0.64 | −0.67 |
| 4.70 | −0.55 | −0.62 |
| 4.80 | −0.47 | −0.58 |
| 4.90 | −0.42 | −0.56 |
| 5.00 | −0.38 | −0.56 |
| 5.10 | −0.37 | −0.57 |
| 5.20 | −0.42 | −0.59 |
| 5.30 | −0.37 | −0.44 |
| 5.40 | −0.19 | −0.07 |
| 5.50 | −0.32 | −0.14 |
| 5.60 | −0.69 | −0.59 |
| 5.70 | −0.80 | −0.75 |
| 5.80 | −0.70 | −0.66 |
| 5.90 | −0.47 | −0.46 |
| 6.00 | −0.08 | −0.13 |
| 6.10 | 0.39 | 0.27 |
| 6.20 | 0.73 | 0.60 |
| 6.30 | 0.83 | 0.74 |
| 6.40 | 0.74 | 0.73 |
| 6.50 | 0.64 | 0.68 |
| 6.60 | 0.60 | 0.67 |
| 6.70 | 0.54 | 0.64 |
| 6.80 | 0.38 | 0.53 |
| 6.90 | 0.17 | 0.37 |
| 7.00 | 0.01 | 0.22 |
| 7.10 | −0.05 | 0.13 |
| 7.20 | −0.03 | 0.13 |
| 7.30 | 0.06 | 0.21 |
| 7.40 | 0.24 | 0.35 |
| 7.50 | 0.42 | 0.48 |
| 7.60 | 0.49 | 0.46 |
| 7.70 | 0.35 | 0.24 |
| 7.80 | 0.05 | −0.14 |
| 7.90 | −0.29 | −0.53 |
| 8.00 | −0.55 | −0.82 |

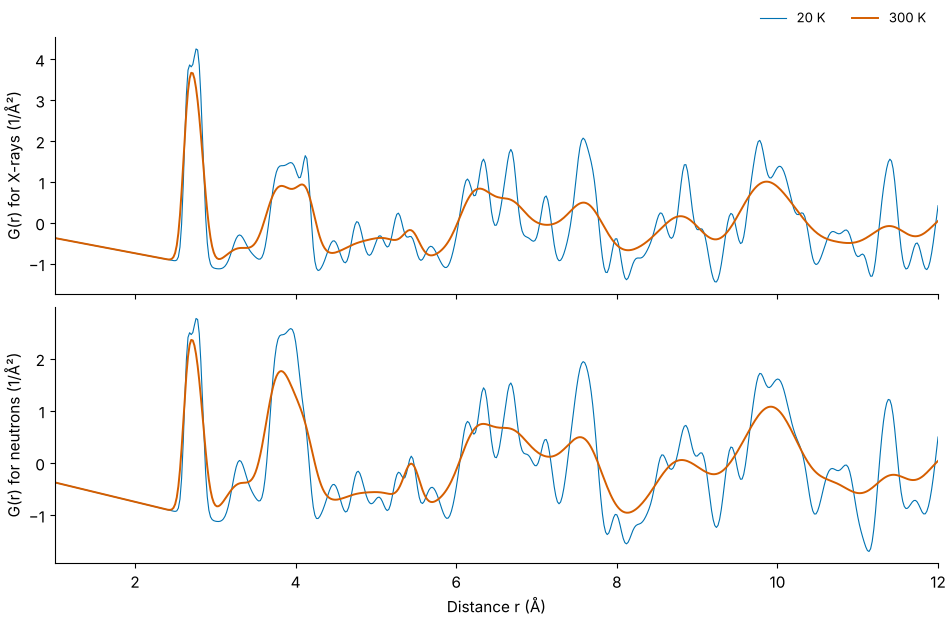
The reduced pair distribution function of S2 at 20 and 300 K, weighted for X-rays and for neutrons. The peaks' widths come from harmonic vibration alone, with no instrument's blur.

### Kinetic energies and isotopes

An atom's kinetic energy K is half of its share of every mode's energy, and its mean force constant is its mass times its mean square angular frequency. K exceeds the classical 3kT/2 by an amount that, when hot, goes as the force constant over the mass, so among one element's sites the stiffest draws the heavy isotopes most. Modes too soft to count elsewhere are given their classical energy here. For a nominal isotope one unit heavier than the element's mean mass m, whether or not it has one, ln β = (K/kT − 3/2)/(m + 1), to first order in the mass. For the first site below at 300 K that is (39.457/25.852 − 1.5)/(39.10 + 1) = 0.65×10⁻³. Between two phases at equilibrium the difference of their 1000 ln β is the vibrational part of the fractionation, per thousand. In the heaviest elements the nucleus's size matters more.

| Element | Atoms | Nearest neighbour (Å) | K at 20 K (meV) | K at 300 K | K at 600 K | Force constant (N/m) | 1000 ln β at 300 K | At 600 K |
| --- | --- | --- | --- | --- | --- | --- | --- | --- |
| K | 4 | 3.252 | 8.531 | 39.457 | 77.897 | 21 | 0.65 | 0.16 |
| Br | 4 | 2.762 | 10.264 | 39.818 | 78.079 | 66 | 0.50 | 0.13 |
| Br | 4 | 2.724 | 10.231 | 39.856 | 78.099 | 69 | 0.52 | 0.13 |
| Br | 4 | 2.667 | 8.389 | 39.576 | 77.958 | 51 | 0.38 | 0.10 |
| Br | 4 | 2.642 | 9.025 | 39.703 | 78.022 | 59 | 0.44 | 0.11 |
| Lu | 4 | 2.642 | 10.085 | 39.914 | 78.129 | 159 | 0.25 | 0.06 |

## Limits

As a test, six supercells were drawn from the harmonic phonons' own distribution of displacements, with zero-point motion. This is the rms force that the harmonic constants miss in them, as a share of the whole, at the first of 100, 300 and 600 K where it passes 40%. A large share need not shift an element's mean frequency much.

| T (K) | All atoms of S2 | K | Br | Lu |
| --- | --- | --- | --- | --- |
| 300 | 42% | 73% | 40% | 26% |

The motion is harmonic, so the peaks are symmetric. These values have no error bar of their own. With the force constants interpolated between the supercell's own wave vectors, S2 has imaginary modes down to 0.26i THz, which are left out of any sum that meets them. At q = (−1/2, 0, 0) in the conventional cell's reciprocal axes, interpolation gives 0.26i THz, and a supercell that holds that wave vector gives 0.39 THz. So that mode is an artefact of the interpolation. In S2 42% of the rms force at 300 K isn't harmonic, so its values at that temperature and above are rough. No separate long-range electric term is added to the phonons, so the splitting of longitudinal from transverse optical modes is missing at Γ and rough near it.
